# Electron–phonon coupling and superconductivity: TbNd2Zr3, polymorph F1

TbNd2Zr3 is treated as an alloy, with no charges.

## Electron–phonon coupling and superconductivity of TbNd2Zr3 in polymorph F1

Structure: F1-1 (Pbcm), 24 atoms, which stands for 99% of the polymorph's weight at 300 K; these results are for that ordering alone

Phonons scatter a metal's electrons between states at the Fermi level, and the strength λ of that scattering sets their extra mass and whether they pair. It is λ = N Σ ⟨|∂H/∂q|²⟩/ω², summed over the modes of a supercell, where N is its density of states for one spin, q is a mode's mass-weighted amplitude, and the mean is over pairs of states at the Fermi level.

The modes are sorted by frequency into groups. A group's modes are displaced together, each by A/ω with a random sign, so that the mean square change ΔH of the Hamiltonian is A² times the group's sum, apart from cross terms that average out over patterns of signs. A is set so that no atom moves by more than 0.04 Å. VASP calculates each arrangement forward and reversed. Its Hamiltonian is rebuilt among the states at rest within 2 eV of the Fermi level, from its levels and the overlaps of the smooth orbitals, and ΔH is half the difference of the two.

Gaussians stand for the Fermi surface, and their width is their standard deviation. S is the weighted sum of |ΔH|² over pairs of different states, and P their weight. Pairs that lie too close in wave vector for the supercell to tell apart have the rest of the weight, n² − P, where n is the mesh's own density of states. They take D, the variance of the states' own shifts. So the mean square is [S + (n² − P) D]/n², or S/P where P exceeds n².

The modes are those of the learned potential PET-MAD. The same runs correct their stiffness: r is DFT's restoring work on a group, −Σ F·u over the atoms' forces and displacements, over the potential's, which is A² for each mode. A group's coupling is then λ = N × mean square/(A² r), and its frequency is the potential's times √r.

### The density of states

The electron density of the primitive cell of 24 atoms was converged on a mesh of 5×5×1, in r²SCAN+rVV10:

```
ENCUT = 500
EDIFF = 2.4e-06
NBANDS = 156
ISMEAR = 0
SIGMA = 0.15
METAGGA = R2SCAN
LUSE_VDW = True
BPARAM = 11.95
CPARAM = 0.0093
ISYM = -1
```

```
       N       E                     dE             d eps       ncg     rms          rms(c)
DAV:   1    -0.210619419111E+04   -0.21062E+04   -0.10756E+04  6900   0.120E+02    0.733E+01
DAV:   2    -0.565139192590E+04   -0.35452E+04   -0.98798E+04  7695   0.325E+02    0.125E+02
DAV:   3    -0.610065061422E+03    0.50413E+04   -0.14302E+04  7095   0.237E+02    0.823E+01
DAV:   4    -0.690258267412E+03   -0.80193E+02   -0.42483E+03  6960   0.125E+02    0.525E+01
DAV:   5    -0.687505994723E+03    0.27523E+01   -0.88345E+02  6480   0.543E+01    0.357E+01
DAV:   6    -0.665901666692E+03    0.21604E+02   -0.27465E+02  6690   0.340E+01    0.368E+01
DAV:   7    -0.671925200167E+03   -0.60235E+01   -0.85962E+01  6735   0.167E+01    0.324E+01
DAV:   8    -0.661154318774E+03    0.10771E+02   -0.46875E+01  5925   0.972E+00    0.279E+01
DAV:   9    -0.666290967515E+03   -0.51366E+01   -0.19150E+01  6090   0.661E+00    0.293E+01
DAV:  10    -0.668677435766E+03   -0.23865E+01   -0.82469E+00  6735   0.328E+00    0.289E+01
DAV:  11    -0.665764179995E+03    0.29133E+01   -0.23567E+00  5550   0.249E+00    0.277E+01
DAV:  12    -0.663747443622E+03    0.20167E+01   -0.35921E+00  5760   0.276E+00    0.246E+01
DAV:  13    -0.653137310644E+03    0.10610E+02   -0.12237E+01  6360   0.497E+00    0.131E+01
DAV:  14    -0.650122303555E+03    0.30150E+01   -0.69000E+00  6585   0.445E+00    0.638E+00
DAV:  15    -0.650083296958E+03    0.39007E-01   -0.14122E+00  5805   0.265E+00    0.622E+00
DAV:  16    -0.650606754368E+03   -0.52346E+00   -0.65142E-01  6270   0.167E+00    0.634E+00
DAV:  17    -0.649736290125E+03    0.87046E+00   -0.44184E-01  5415   0.135E+00    0.518E+00
DAV:  18    -0.648923843955E+03    0.81245E+00   -0.15012E+00  6540   0.254E+00    0.283E+00
DAV:  19    -0.648603654583E+03    0.32019E+00   -0.77867E-01  6330   0.177E+00    0.179E+00
DAV:  20    -0.648603028151E+03    0.62643E-03   -0.19167E-01  6435   0.862E-01    0.136E+00
DAV:  21    -0.648573760702E+03    0.29267E-01   -0.77071E-02  6870   0.763E-01    0.123E+00
DAV:  22    -0.648563298118E+03    0.10463E-01   -0.33845E-02  6225   0.453E-01    0.879E-01
DAV:  23    -0.648556386790E+03    0.69113E-02   -0.23060E-02  6810   0.442E-01    0.521E-01
DAV:  24    -0.648560734425E+03   -0.43476E-02   -0.97166E-03  6285   0.228E-01    0.539E-01
DAV:  25    -0.648557230883E+03    0.35035E-02   -0.36362E-03  6165   0.139E-01    0.449E-01
DAV:  26    -0.648554784545E+03    0.24463E-02   -0.35601E-03  5730   0.167E-01    0.289E-01
DAV:  27    -0.648554252631E+03    0.53191E-03   -0.13447E-03  5895   0.894E-02    0.216E-01
DAV:  28    -0.648553930244E+03    0.32239E-03   -0.70525E-04  6555   0.820E-02    0.192E-01
DAV:  29    -0.648553066092E+03    0.86415E-03   -0.51255E-04  5985   0.489E-02    0.133E-01
DAV:  30    -0.648552909606E+03    0.15649E-03   -0.20092E-04  6165   0.296E-02    0.119E-01
DAV:  31    -0.648552663354E+03    0.24625E-03   -0.13750E-04  5850   0.318E-02    0.896E-02
DAV:  32    -0.648552313831E+03    0.34952E-03   -0.35580E-04  6510   0.432E-02    0.517E-02
DAV:  33    -0.648552296644E+03    0.17187E-04   -0.13944E-04  6255   0.214E-02    0.433E-02
DAV:  34    -0.648552272433E+03    0.24211E-04   -0.31663E-05  5955   0.117E-02    0.346E-02
DAV:  35    -0.648552256665E+03    0.15768E-04   -0.82902E-05  5400   0.191E-02    0.265E-02
DAV:  36    -0.648552261727E+03   -0.50621E-05   -0.43940E-05  5700   0.176E-02    0.210E-02
DAV:  37    -0.648552249699E+03    0.12029E-04   -0.23592E-05  5145   0.128E-02    0.106E-02
DAV:  38    -0.648552250991E+03   -0.12923E-05   -0.34841E-06  3510   0.494E-03
   1 F= -.64855225E+03 E0= -.64840858E+03  d E =-.287334E+00
 E-fermi :   5.5640
```

With that density and the kinetic-energy density held, the levels were found again on a mesh of 10×9×2, where the electrons fill them to 5.5627 eV. That mesh gives:

| Gaussians' width (eV) | States per eV, spin and cell at the Fermi level |
| --- | --- |
| 0.05 | 12.6186 |
| 0.1 | 12.4782 |
| 0.15 | 12.6077 |
| 0.2 | 13.0270 |
| 0.3 | 13.8980 |

With Gaussians of 0.1 eV, from −1 to +1 eV about the Fermi level in steps of 0.05 eV, it is:

```
16.271 16.252 15.984 15.515 14.993 14.649 14.702 15.185 15.849 16.299 16.308 15.940 15.379 14.746 14.123 13.642 13.425 13.434 13.426 13.122 12.478 11.773 11.446 11.826 12.902 14.317 15.597 16.467 16.992 17.448 18.020 18.621 19.004 19.015 18.720 18.352 18.149 18.204 18.409 18.510 18.262
```

λ and the Sommerfeld coefficient take the density of states at 0.05 eV, 1.052 per eV and atom, the narrowest width that agrees within a tenth with the 1.043 of the carriers' calculation, which interpolates the bands and smears them as at 300 K. Their difference is taken as its error, which that choice keeps under a tenth.

### The main supercell, of 48 atoms

Its vectors are 7.57, 7.57 and 24.14 Å long. The potential's phonons, in THz, are:

```
3.19i 3.07i 3.04i 2.99i 2.64i 2.63i 2.53i 2.52i 2.21i 2.17i 2.17i 2.12i 2.01i 1.98i 1.94i 1.91i
1.88i 1.86i 1.86i 1.81i 1.45i 1.39i 1.20i 1.17i 1.12i 1.05i 1.05i 0.74i 0.69i 0.69i 0.67i 0.63i
0.63i 0.59i 0.52i 0.37i 0.27i 0.41 0.42 0.53 0.71 0.76 0.84 0.89 1.04 1.08 1.09 1.13
1.15 1.17 1.18 1.27 1.40 1.45 1.47 1.50 1.55 1.59 1.62 1.63 1.75 1.79 1.80 1.81
1.83 1.86 1.89 1.90 1.90 1.92 2.00 2.03 2.10 2.20 2.21 2.22 2.34 2.36 2.37 2.39
2.48 2.55 2.57 2.57 2.58 2.60 2.64 2.77 2.82 3.03 3.11 3.13 3.14 3.15 3.16 3.17
3.21 3.31 3.32 3.34 3.36 3.36 3.43 3.58 3.59 3.60 3.61 3.80 3.84 3.86 3.87 3.87
3.88 3.89 3.90 4.14 4.15 4.23 4.31 4.33 4.37 4.38 4.38 4.42 4.43 4.47 4.49 4.63
4.75 4.77 4.77 4.79 4.79 4.93 4.98 5.14 5.16 5.17 5.18 5.40 5.58
```

| Group | Modes | From (THz) | To (THz) | Geometric mean (THz) | Share on Zr | Share on Nd | Share on Tb |
| --- | --- | --- | --- | --- | --- | --- | --- |
| 1 | 7 | 0.41 | 0.89 | 0.62 | 0.19 | 0.61 | 0.20 |
| 2 | 16 | 1.04 | 1.63 | 1.32 | 0.15 | 0.34 | 0.51 |
| 3 | 21 | 1.75 | 2.48 | 2.04 | 0.44 | 0.06 | 0.50 |
| 4 | 26 | 2.55 | 3.61 | 3.08 | 0.92 | 0.00 | 0.08 |
| 5 | 34 | 3.80 | 5.58 | 4.47 | 0.99 | 0.00 | 0.01 |

At rest, on a 4×4×1 mesh of 8 distinct wave vectors, VASP gave the lines below. Each batch of displaced runs had its own run at rest, so n and P can differ in their last digits from those shown.

```
       N       E                     dE             d eps       ncg     rms          rms(c)
DAV:   1    -0.134147913816E+04   -0.13415E+04   -0.10991E+02  7275   0.204E+01    0.414E+01
DAV:   2    -0.250963699478E+04   -0.11682E+04   -0.12172E+04  6945   0.792E+01    0.730E+01
DAV:   3    -0.137708405700E+04    0.11326E+04   -0.16749E+03  7005   0.691E+01    0.470E+01
DAV:   4    -0.142071534561E+04   -0.43631E+02   -0.22056E+02  6720   0.196E+01    0.451E+01
DAV:   5    -0.142358978094E+04   -0.28744E+01   -0.22094E+01  8535   0.620E+00    0.449E+01
DAV:   6    -0.144040544863E+04   -0.16816E+02   -0.65965E+00  7590   0.408E+00    0.458E+01
DAV:   7    -0.142842944426E+04    0.11976E+02   -0.44917E+00  6555   0.280E+00    0.448E+01
DAV:   8    -0.141163592686E+04    0.16794E+02   -0.23807E+00  6600   0.260E+00    0.427E+01
DAV:   9    -0.139147343066E+04    0.20162E+02   -0.54899E+00  6930   0.445E+00    0.412E+01
DAV:  10    -0.135397391053E+04    0.37500E+02   -0.52229E+01  7380   0.122E+01    0.392E+01
DAV:  11    -0.131296797175E+04    0.41006E+02   -0.72266E+01  6795   0.105E+01    0.287E+01
DAV:  12    -0.134094788125E+04   -0.27980E+02   -0.61639E+01  6765   0.979E+00    0.304E+01
DAV:  13    -0.131619369657E+04    0.24754E+02   -0.23973E+01  6555   0.553E+00    0.234E+01
DAV:  14    -0.131056588950E+04    0.56278E+01   -0.39429E+01  6945   0.839E+00    0.246E+01
DAV:  15    -0.131058321488E+04   -0.17325E-01   -0.16494E+01  6990   0.448E+00    0.248E+01
DAV:  16    -0.130920838834E+04    0.13748E+01   -0.32025E+00  6780   0.216E+00    0.234E+01
DAV:  17    -0.130618105317E+04    0.30273E+01   -0.46218E+00  7035   0.251E+00    0.205E+01
DAV:  18    -0.130619030515E+04   -0.92520E-02   -0.10598E+00  7110   0.130E+00    0.196E+01
DAV:  19    -0.130353026971E+04    0.26600E+01   -0.96278E-01  7125   0.133E+00    0.182E+01
DAV:  20    -0.130352877127E+04    0.14984E-02   -0.30983E-01  7635   0.810E-01    0.182E+01
DAV:  21    -0.130313289605E+04    0.39588E+00   -0.24598E-01  7350   0.612E-01    0.185E+01
DAV:  22    -0.130340518039E+04   -0.27228E+00   -0.13561E-01  6705   0.517E-01    0.185E+01
DAV:  23    -0.130326427337E+04    0.14091E+00   -0.49600E-01  7230   0.103E+00    0.185E+01
DAV:  24    -0.130277223361E+04    0.49204E+00   -0.23008E-01  7215   0.722E-01    0.183E+01
DAV:  25    -0.130287991819E+04   -0.10768E+00   -0.32536E-02  6735   0.350E-01    0.183E+01
DAV:  26    -0.130275935983E+04    0.12056E+00   -0.77969E-02  7290   0.480E-01    0.180E+01
DAV:  27    -0.130212894665E+04    0.63041E+00   -0.13858E-01  7500   0.635E-01    0.177E+01
DAV:  28    -0.130172977892E+04    0.39917E+00   -0.88414E-02  7695   0.441E-01    0.175E+01
DAV:  29    -0.130175371912E+04   -0.23940E-01   -0.13760E-02  6705   0.194E-01    0.175E+01
DAV:  30    -0.130139694407E+04    0.35678E+00   -0.28290E-02  6285   0.224E-01    0.172E+01
DAV:  31    -0.130089179915E+04    0.50514E+00   -0.10504E-01  6930   0.534E-01    0.168E+01
DAV:  32    -0.129996668200E+04    0.92512E+00   -0.39214E-01  6885   0.999E-01    0.162E+01
DAV:  33    -0.129911887466E+04    0.84781E+00   -0.88726E-01  7440   0.161E+00    0.158E+01
DAV:  34    -0.129910961076E+04    0.92639E-02   -0.17196E-01  7200   0.766E-01    0.159E+01
DAV:  35    -0.129897511151E+04    0.13450E+00   -0.35667E-02  7605   0.315E-01    0.157E+01
DAV:  36    -0.129860998099E+04    0.36513E+00   -0.16939E-01  6900   0.730E-01    0.154E+01
DAV:  37    -0.129804021589E+04    0.56977E+00   -0.72706E-01  6975   0.146E+00    0.148E+01
DAV:  38    -0.129802923596E+04    0.10980E-01   -0.15544E-01  6870   0.729E-01    0.143E+01
DAV:  39    -0.129785556343E+04    0.17367E+00   -0.11817E-01  6885   0.618E-01    0.136E+01
DAV:  40    -0.129777059922E+04    0.84964E-01   -0.11520E-01  7185   0.579E-01    0.133E+01
DAV:  41    -0.129769051687E+04    0.80082E-01   -0.36787E-02  7095   0.409E-01    0.125E+01
DAV:  42    -0.129745884717E+04    0.23167E+00   -0.19662E-01  6855   0.876E-01    0.104E+01
DAV:  43    -0.129734458466E+04    0.11426E+00   -0.22591E-01  7455   0.895E-01    0.881E+00
DAV:  44    -0.129732318623E+04    0.21398E-01   -0.48229E-02  6480   0.448E-01    0.831E+00
DAV:  45    -0.129729753039E+04    0.25656E-01   -0.20166E-02  7740   0.237E-01    0.776E+00
DAV:  46    -0.129725543600E+04    0.42094E-01   -0.22044E-02  7740   0.281E-01    0.688E+00
DAV:  47    -0.129709429152E+04    0.16114E+00   -0.10057E+00  7350   0.214E+00    0.864E-01
DAV:  48    -0.129710579642E+04   -0.11505E-01   -0.11127E-01  6885   0.702E-01    0.613E-01
DAV:  49    -0.129711073857E+04   -0.49422E-02   -0.19364E-02  8025   0.269E-01    0.680E-01
DAV:  50    -0.129710393980E+04    0.67988E-02   -0.55080E-03  6855   0.153E-01    0.505E-01
DAV:  51    -0.129710082672E+04    0.31131E-02   -0.71452E-03  7770   0.171E-01    0.335E-01
DAV:  52    -0.129710024176E+04    0.58496E-03   -0.62136E-03  7965   0.147E-01    0.152E-01
DAV:  53    -0.129710048999E+04   -0.24823E-03   -0.17854E-03  6765   0.724E-02    0.134E-01
DAV:  54    -0.129710049742E+04   -0.74258E-05   -0.32389E-04  7500   0.393E-02    0.111E-01
DAV:  55    -0.129710048395E+04    0.13464E-04   -0.21194E-04  6990   0.313E-02    0.742E-02
DAV:  56    -0.129710049264E+04   -0.86858E-05   -0.75718E-05  6915   0.176E-02    0.631E-02
DAV:  57    -0.129710049776E+04   -0.51228E-05   -0.49368E-05  6495   0.150E-02    0.512E-02
DAV:  58    -0.129710049958E+04   -0.18206E-05   -0.28854E-05  5835   0.119E-02
   1 F= -.12971005E+04 E0= -.12968122E+04  d E =-.576690E+00
 E-fermi :   5.5647
```

The root mean square force is 0.011 eV/Å. The levels within 0.45 eV of the Fermi level, measured from it, are:

```
(0.125, −0.375, 0): −0.333 −0.326 −0.316 −0.311 −0.274 −0.252 −0.159 −0.155 −0.099 −0.078 −0.069 −0.019 0.017 0.082 0.138 0.187 0.228 0.348 0.369 0.379 0.406 0.425 0.441 0.442
(0.125, −0.125, 0): −0.430 −0.387 −0.387 −0.295 −0.161 −0.161 −0.102 −0.102 −0.040 0.080 0.248 0.248 0.262 0.311 0.317 0.317 0.416 0.441
(0.125, 0.125, 0): −0.444 −0.386 −0.385 −0.172 −0.172 −0.081 −0.005 −0.004 0.013 0.171 0.171 0.202 0.257 0.321 0.348 0.348 0.406 0.406 0.407 0.429
(0.125, 0.375, 0): −0.405 −0.398 −0.390 −0.331 −0.265 −0.254 −0.240 −0.186 −0.092 −0.073 −0.015 −0.005 0.102 0.122 0.197 0.212 0.244 0.255 0.300 0.317 0.356 0.379 0.406 0.410 0.411 0.424
(0.375, −0.375, 0): −0.449 −0.422 −0.356 −0.346 −0.335 −0.329 −0.329 −0.316 −0.286 −0.246 −0.246 −0.218 −0.123 −0.123 −0.051 −0.051 −0.037 −0.035 0.042 0.042 0.069 0.069 0.069 0.191 0.191 0.277 0.277 0.323 0.344 0.344 0.398 0.398 0.400 0.435
(0.375, −0.125, 0): −0.333 −0.326 −0.316 −0.311 −0.274 −0.252 −0.159 −0.155 −0.099 −0.078 −0.069 −0.019 0.017 0.082 0.138 0.187 0.228 0.348 0.369 0.379 0.406 0.425 0.441 0.442
(0.375, 0.125, 0): −0.405 −0.398 −0.390 −0.331 −0.265 −0.254 −0.240 −0.186 −0.092 −0.073 −0.015 −0.005 0.102 0.122 0.197 0.212 0.244 0.255 0.300 0.317 0.356 0.379 0.406 0.410 0.411 0.424
(0.375, 0.375, 0): −0.450 −0.438 −0.438 −0.365 −0.298 −0.245 −0.177 −0.099 −0.087 −0.087 −0.080 −0.074 −0.073 −0.053 −0.051 −0.051 −0.030 0.015 0.086 0.086 0.155 0.190 0.190 0.206 0.221 0.238 0.332 0.341 0.376 0.376 0.432 0.446
```

With Gaussians of 0.15 eV this mesh has n = 25.3951 states per eV and spin, and its pairs of different states have the weight P = 658.4444 per eV².

As an example of the elements, these are the sizes in meV of pattern 1's ΔH among the levels nearest the Fermi level at (0.375, 0.375, 0), which lie at −0.073, −0.053, −0.051, −0.051, −0.030 and 0.015 eV:

```
Group 1
   0.03    0.19    0.00    0.00    2.96    4.58
   0.19    0.16    0.00    0.00    3.01    0.23
   0.00    0.00    0.28    1.46    0.00    0.00
   0.00    0.00    1.46    0.46    0.00    0.00
   2.96    3.01    0.00    0.00    0.06    0.39
   4.58    0.23    0.00    0.00    0.39    0.08
Group 2
   2.73    1.90    2.33    1.25    2.35    7.19
   1.90    1.39    0.97    1.87    4.33    1.12
   2.33    0.97    4.74    2.16    0.95    0.32
   1.25    1.87    2.16    4.72    0.44    1.82
   2.35    4.33    0.95    0.44    1.80    1.29
   7.19    1.12    0.32    1.82    1.29    4.45
Group 3
   0.93    3.20    1.39    2.44    6.91    0.70
   3.20    0.96    1.83    0.95    3.33    0.06
   1.39    1.83    3.97    4.38    2.40    0.51
   2.44    0.95    4.38    5.10    1.35    0.35
   6.91    3.33    2.40    1.35    1.73    4.45
   0.70    0.06    0.51    0.35    4.45    0.72
Group 4
   3.24    5.61    1.53    1.90    2.79    1.81
   5.61    2.35    1.34    0.96    7.86    5.27
   1.53    1.34    0.01    0.46    0.24    0.48
   1.90    0.96    0.46    1.45    1.90    0.50
   2.79    7.86    0.24    1.90    5.92    3.09
   1.81    5.27    0.48    0.50    3.09    4.89
Group 5
   1.73    5.88    0.71    0.47    1.98    1.86
   5.88    3.13    1.35    0.71    5.61    1.22
   0.71    1.35    0.67    0.13    0.31    0.32
   0.47    0.71    0.13    0.73    0.96    0.13
   1.98    5.61    0.31    0.96    2.48    1.76
   1.86    1.22    0.32    0.13    1.76    1.63
```

Pattern 1. VASP's last line for each group, forward and then reversed:

```
   1 F= -.12970931E+04 E0= -.12968048E+04  d E =-.576460E+00
   1 F= -.12970930E+04 E0= -.12968048E+04  d E =-.576251E+00
   1 F= -.12970859E+04 E0= -.12967996E+04  d E =-.572605E+00
   1 F= -.12970851E+04 E0= -.12967950E+04  d E =-.580213E+00
   1 F= -.12970828E+04 E0= -.12967953E+04  d E =-.574915E+00
   1 F= -.12970810E+04 E0= -.12967917E+04  d E =-.578566E+00
   1 F= -.12970673E+04 E0= -.12967784E+04  d E =-.577828E+00
   1 F= -.12970684E+04 E0= -.12967805E+04  d E =-.575907E+00
   1 F= -.12970563E+04 E0= -.12967677E+04  d E =-.577177E+00
   1 F= -.12970553E+04 E0= -.12967668E+04  d E =-.576979E+00
```

| Group | A² (meV) | DFT's work (meV) | S (meV²/eV²) | D (meV²) | Mean square (meV²) | Its λ |
| --- | --- | --- | --- | --- | --- | --- |
| 1 | 0.3244 | 15.15 | 3032.830 | 0.132 | 4.606 | 0.0540 |
| 2 | 0.7385 | 30.23 | 5103.602 | 13.944 | 7.751 | 0.0992 |
| 3 | 1.0824 | 37.36 | 4170.359 | 6.887 | 6.335 | 0.0927 |
| 4 | 1.7076 | 65.59 | 4543.323 | 8.050 | 6.901 | 0.0686 |
| 5 | 2.1290 | 89.74 | 4206.360 | 7.086 | 6.389 | 0.0607 |

Pattern 2. VASP's last line for each group, forward and then reversed:

```
   1 F= -.12970946E+04 E0= -.12968058E+04  d E =-.577607E+00
   1 F= -.12970950E+04 E0= -.12968073E+04  d E =-.575360E+00
   1 F= -.12970762E+04 E0= -.12967842E+04  d E =-.584108E+00
   1 F= -.12970755E+04 E0= -.12967909E+04  d E =-.569151E+00
   1 F= -.12970801E+04 E0= -.12967924E+04  d E =-.575393E+00
   1 F= -.12970768E+04 E0= -.12967879E+04  d E =-.577763E+00
   1 F= -.12970706E+04 E0= -.12967821E+04  d E =-.577043E+00
   1 F= -.12970670E+04 E0= -.12967789E+04  d E =-.576260E+00
   1 F= -.12970695E+04 E0= -.12967805E+04  d E =-.578017E+00
   1 F= -.12970702E+04 E0= -.12967821E+04  d E =-.576184E+00
```

| Group | A² (meV) | DFT's work (meV) | S (meV²/eV²) | D (meV²) | Mean square (meV²) | Its λ |
| --- | --- | --- | --- | --- | --- | --- |
| 1 | 0.2180 | 11.53 | 2120.633 | 0.550 | 3.221 | 0.0562 |
| 2 | 1.0497 | 49.47 | 7002.259 | 64.271 | 10.636 | 0.0958 |
| 3 | 1.3644 | 44.28 | 5634.478 | 8.300 | 8.558 | 0.0994 |
| 4 | 1.7167 | 63.66 | 4197.740 | 12.165 | 6.376 | 0.0630 |
| 5 | 1.4641 | 61.74 | 3011.750 | 4.539 | 4.574 | 0.0631 |

Pattern 3. VASP's last line for each group, forward and then reversed:

```
   1 F= -.12970863E+04 E0= -.12967975E+04  d E =-.577539E+00
   1 F= -.12970870E+04 E0= -.12967998E+04  d E =-.574256E+00
   1 F= -.12970901E+04 E0= -.12968003E+04  d E =-.579604E+00
   1 F= -.12970916E+04 E0= -.12968050E+04  d E =-.573234E+00
   1 F= -.12970808E+04 E0= -.12967930E+04  d E =-.575610E+00
   1 F= -.12970778E+04 E0= -.12967889E+04  d E =-.577701E+00
   1 F= -.12970744E+04 E0= -.12967862E+04  d E =-.576455E+00
   1 F= -.12970771E+04 E0= -.12967886E+04  d E =-.577083E+00
   1 F= -.12970394E+04 E0= -.12967514E+04  d E =-.576095E+00
   1 F= -.12970440E+04 E0= -.12967547E+04  d E =-.578655E+00
```

| Group | A² (meV) | DFT's work (meV) | S (meV²/eV²) | D (meV²) | Mean square (meV²) | Its λ |
| --- | --- | --- | --- | --- | --- | --- |
| 1 | 0.7144 | 28.39 | 6153.744 | 3.340 | 9.347 | 0.0498 |
| 2 | 0.4849 | 19.42 | 3010.219 | 11.062 | 4.572 | 0.0892 |
| 3 | 1.2782 | 42.69 | 5304.649 | 7.105 | 8.057 | 0.0998 |
| 4 | 1.2279 | 49.75 | 3262.729 | 9.232 | 4.955 | 0.0685 |
| 5 | 2.7192 | 117.06 | 4786.100 | 18.060 | 7.270 | 0.0540 |

Here N = 2 × 12.6186 = 25.2372 per eV, which is kept at every width. Averaged over the patterns:

| Group | r | Frequency times √r (THz) | λ at 0.05 eV | λ at 0.1 eV | λ at 0.15 eV | λ at 0.2 eV | λ at 0.3 eV |
| --- | --- | --- | --- | --- | --- | --- | --- |
| 1 | 6.635 | 1.61 | 0.0479 | 0.0564 | 0.0533 | 0.0492 | 0.0437 |
| 2 | 2.669 | 2.15 | 0.1005 | 0.0939 | 0.0947 | 0.0936 | 0.0897 |
| 3 | 1.593 | 2.58 | 0.1003 | 0.0995 | 0.0973 | 0.0976 | 0.0988 |
| 4 | 1.487 | 3.76 | 0.0724 | 0.0673 | 0.0667 | 0.0692 | 0.0770 |
| 5 | 1.249 | 5.00 | 0.0494 | 0.0539 | 0.0593 | 0.0654 | 0.0773 |
| Sum |  |  | 0.3706 | 0.3709 | 0.3713 | 0.3749 | 0.3866 |

### The small supercell, of 24 atoms

Its vectors are 5.19, 5.50 and 24.14 Å long. The potential's phonons, in THz, are:

```
2.01i 1.88i 1.86i 1.81i 1.45i 1.39i 1.05i 0.75i 0.67i 0.63i 0.52i 0.37i 0.27i 0.41 0.42 0.53
0.71 0.76 0.84 0.89 1.09 1.13 1.14 1.27 1.40 1.45 1.47 1.50 1.55 1.59 1.62 1.63
1.81 1.83 1.92 2.00 2.10 2.20 2.21 2.22 2.48 2.55 2.57 2.77 2.82 3.03 3.13 3.17
3.21 3.31 3.43 3.80 3.84 3.86 3.90 4.14 4.15 4.23 4.37 4.42 4.43 4.47 4.49 4.63
4.75 4.93 4.98 5.40 5.58
```

| Group | Modes | From (THz) | To (THz) | Geometric mean (THz) | Share on Zr | Share on Nd | Share on Tb |
| --- | --- | --- | --- | --- | --- | --- | --- |
| 1 | 7 | 0.41 | 0.89 | 0.62 | 0.19 | 0.61 | 0.20 |
| 2 | 9 | 1.09 | 1.55 | 1.32 | 0.17 | 0.38 | 0.45 |
| 3 | 11 | 1.59 | 2.22 | 1.91 | 0.41 | 0.26 | 0.32 |
| 4 | 11 | 2.48 | 3.43 | 2.93 | 0.86 | 0.00 | 0.14 |
| 5 | 18 | 3.80 | 5.58 | 4.44 | 0.99 | 0.00 | 0.01 |

At rest, on a 5×5×1 mesh of 13 distinct wave vectors, VASP gave the lines below. Each batch of displaced runs had its own run at rest, so n and P can differ in their last digits from those shown.

```
       N       E                     dE             d eps       ncg     rms          rms(c)
DAV:   1    -0.210621585059E+04   -0.21062E+04   -0.10757E+04  6900   0.120E+02    0.733E+01
DAV:   2    -0.565182454230E+04   -0.35456E+04   -0.98808E+04  7695   0.325E+02    0.125E+02
DAV:   3    -0.609962855604E+03    0.50419E+04   -0.14300E+04  7095   0.237E+02    0.824E+01
DAV:   4    -0.690291450382E+03   -0.80329E+02   -0.42557E+03  7020   0.125E+02    0.526E+01
DAV:   5    -0.687380682034E+03    0.29108E+01   -0.88665E+02  6435   0.543E+01    0.357E+01
DAV:   6    -0.665598221170E+03    0.21782E+02   -0.27631E+02  6675   0.342E+01    0.368E+01
DAV:   7    -0.671993351772E+03   -0.63951E+01   -0.86588E+01  6720   0.168E+01    0.324E+01
DAV:   8    -0.661179752546E+03    0.10814E+02   -0.45937E+01  5895   0.970E+00    0.279E+01
DAV:   9    -0.665804117926E+03   -0.46244E+01   -0.18502E+01  6135   0.650E+00    0.291E+01
DAV:  10    -0.667518692017E+03   -0.17146E+01   -0.67896E+00  6705   0.301E+00    0.287E+01
DAV:  11    -0.665557424915E+03    0.19613E+01   -0.18174E+00  5655   0.218E+00    0.279E+01
DAV:  12    -0.664351546655E+03    0.12059E+01   -0.32752E+00  5760   0.251E+00    0.255E+01
DAV:  13    -0.653852489955E+03    0.10499E+02   -0.11862E+01  6180   0.511E+00    0.136E+01
DAV:  14    -0.650127200957E+03    0.37253E+01   -0.75554E+00  6735   0.450E+00    0.657E+00
DAV:  15    -0.650208239661E+03   -0.81039E-01   -0.17399E+00  5595   0.301E+00    0.674E+00
DAV:  16    -0.650560374482E+03   -0.35213E+00   -0.80883E-01  5715   0.189E+00    0.639E+00
DAV:  17    -0.649572543819E+03    0.98783E+00   -0.61767E-01  5610   0.143E+00    0.516E+00
DAV:  18    -0.649021495658E+03    0.55105E+00   -0.13836E+00  6525   0.255E+00    0.305E+00
DAV:  19    -0.648623742404E+03    0.39775E+00   -0.81119E-01  6240   0.185E+00    0.194E+00
DAV:  20    -0.648616847643E+03    0.68948E-02   -0.20257E-01  6300   0.874E-01    0.153E+00
DAV:  21    -0.648578528376E+03    0.38319E-01   -0.85870E-02  6975   0.761E-01    0.140E+00
DAV:  22    -0.648568107308E+03    0.10421E-01   -0.32286E-02  6375   0.436E-01    0.104E+00
DAV:  23    -0.648557825011E+03    0.10282E-01   -0.30999E-02  6900   0.485E-01    0.620E-01
DAV:  24    -0.648561925801E+03   -0.41008E-02   -0.11845E-02  6015   0.265E-01    0.631E-01
DAV:  25    -0.648557072339E+03    0.48535E-02   -0.59885E-03  5880   0.183E-01    0.479E-01
DAV:  26    -0.648555389288E+03    0.16831E-02   -0.42030E-03  5925   0.168E-01    0.333E-01
DAV:  27    -0.648554930513E+03    0.45877E-03   -0.18427E-03  6360   0.119E-01    0.250E-01
DAV:  28    -0.648554120938E+03    0.80958E-03   -0.77105E-04  6315   0.867E-02    0.206E-01
DAV:  29    -0.648553305713E+03    0.81522E-03   -0.59633E-04  6300   0.597E-02    0.156E-01
DAV:  30    -0.648553202512E+03    0.10320E-03   -0.16170E-04  5985   0.290E-02    0.138E-01
DAV:  31    -0.648552967324E+03    0.23519E-03   -0.90950E-05  6135   0.258E-02    0.120E-01
DAV:  32    -0.648552293622E+03    0.67370E-03   -0.67585E-04  6615   0.507E-02    0.534E-02
DAV:  33    -0.648552335648E+03   -0.42027E-04   -0.16013E-04  5970   0.229E-02    0.471E-02
DAV:  34    -0.648552319935E+03    0.15713E-04   -0.22859E-05  5715   0.101E-02    0.401E-02
DAV:  35    -0.648552256762E+03    0.63174E-04   -0.77079E-05  4875   0.176E-02    0.257E-02
DAV:  36    -0.648552269512E+03   -0.12750E-04   -0.16792E-04  5940   0.270E-02    0.249E-02
DAV:  37    -0.648552252707E+03    0.16805E-04   -0.43109E-05  5190   0.159E-02    0.158E-02
DAV:  38    -0.648552255369E+03   -0.26622E-05   -0.48334E-06  4020   0.587E-03    0.145E-02
DAV:  39    -0.648552249397E+03    0.59720E-05   -0.45197E-06  3405   0.582E-03    0.903E-03
DAV:  40    -0.648552247868E+03    0.15291E-05   -0.45425E-06  3675   0.486E-03
   1 F= -.64855225E+03 E0= -.64840857E+03  d E =-.287354E+00
 E-fermi :   5.5640
```

The root mean square force is 0.015 eV/Å. The levels within 0.45 eV of the Fermi level, measured from it, are:

```
Γ: −0.408 −0.217 0.005 0.126 0.371 0.382 0.395
(0, 0.2, 0): −0.444 −0.433 −0.354 −0.095 0.019 0.108 0.206 0.391
(0, 0.4, 0): −0.407 −0.370 −0.359 −0.321 −0.248 −0.231 −0.171 −0.016 0.023 0.126 0.245 0.334 0.410 0.438
(0.2, −0.4, 0): −0.425 −0.336 −0.268 −0.139 −0.037 0.037 0.110 0.122 0.309 0.316 0.408 0.426
(0.2, −0.2, 0): −0.444 −0.322 −0.280 −0.253 −0.053 −0.009 0.280 0.329 0.365 0.410
(0.2, 0, 0): −0.406 −0.129 −0.095 0.033 0.167 0.225 0.269 0.368 0.429 0.447
(0.2, 0.2, 0): −0.444 −0.322 −0.280 −0.253 −0.053 −0.009 0.280 0.329 0.365 0.410
(0.2, 0.4, 0): −0.425 −0.336 −0.268 −0.139 −0.037 0.037 0.110 0.122 0.309 0.316 0.408 0.426
(0.4, −0.4, 0): −0.351 −0.343 −0.177 −0.129 −0.070 0.060 0.142 0.152 0.314 0.350 0.360
(0.4, −0.2, 0): −0.379 −0.260 −0.212 −0.211 −0.209 −0.144 −0.097 −0.029 0.014 0.084 0.153 0.279 0.315 0.335 0.367 0.414
(0.4, 0, 0): −0.447 −0.399 −0.298 −0.272 −0.269 −0.127 −0.123 −0.112 −0.084 −0.056 −0.040 −0.004 0.067 0.126 0.167 0.192 0.238 0.307 0.345 0.386 0.397
(0.4, 0.2, 0): −0.379 −0.260 −0.212 −0.211 −0.209 −0.144 −0.097 −0.029 0.014 0.084 0.153 0.279 0.315 0.335 0.367 0.414
(0.4, 0.4, 0): −0.351 −0.343 −0.177 −0.129 −0.070 0.060 0.142 0.152 0.314 0.350 0.360
```

With Gaussians of 0.15 eV this mesh has n = 12.6980 states per eV and spin, and its pairs of different states have the weight P = 163.5553 per eV².

As an example of the elements, these are the sizes in meV of pattern 1's ΔH among the levels nearest the Fermi level at (0.4, 0, 0), which lie at −0.112, −0.084, −0.056, −0.040, −0.004 and 0.067 eV:

```
Group 1
   0.21    3.35    5.40    0.68    0.23    1.19
   3.35    0.15    0.44    1.63    1.30    0.05
   5.40    0.44    0.24    0.20    5.55    6.88
   0.68    1.63    0.20    0.15    0.50    2.29
   0.23    1.30    5.55    0.50    0.06    5.06
   1.19    0.05    6.88    2.29    5.06    0.05
Group 2
   0.25    3.00    1.78    1.20    1.72    2.51
   3.00    1.00    1.30    2.98    4.49    0.76
   1.78    1.30    0.87    0.36    2.42    5.95
   1.20    2.98    0.36    7.11    0.07    1.56
   1.72    4.49    2.42    0.07    2.10    1.59
   2.51    0.76    5.95    1.56    1.59    8.09
Group 3
   1.63    3.46    1.57    1.36    4.10    1.43
   3.46    2.51    3.90   15.80    8.78    7.99
   1.57    3.90   13.26    2.36    6.70    1.43
   1.36   15.80    2.36    2.40    7.20    3.04
   4.10    8.78    6.70    7.20    3.76    2.23
   1.43    7.99    1.43    3.04    2.23    0.69
Group 4
  12.53    1.33    8.89    0.36    6.64    7.79
   1.33    6.25    6.02    5.05    2.18    5.64
   8.89    6.02    6.85    3.48    5.77    6.55
   0.36    5.05    3.48    3.65    0.28    5.10
   6.64    2.18    5.77    0.28    4.77    2.76
   7.79    5.64    6.55    5.10    2.76   13.07
Group 5
   2.02    7.77    1.72    5.34    0.82    4.40
   7.77    1.21    2.66    5.57    6.44    1.09
   1.72    2.66    0.98    2.87    0.86    2.48
   5.34    5.57    2.87    0.38    4.14    2.62
   0.82    6.44    0.86    4.14    3.49    1.16
   4.40    1.09    2.48    2.62    1.16    2.08
```

Pattern 1. VASP's last line for each group, forward and then reversed:

```
   1 F= -.64854885E+03 E0= -.64840519E+03  d E =-.287316E+00
   1 F= -.64854902E+03 E0= -.64840536E+03  d E =-.287325E+00
   1 F= -.64854105E+03 E0= -.64839840E+03  d E =-.285306E+00
   1 F= -.64853914E+03 E0= -.64839444E+03  d E =-.289412E+00
   1 F= -.64853130E+03 E0= -.64838828E+03  d E =-.286033E+00
   1 F= -.64853657E+03 E0= -.64839296E+03  d E =-.287221E+00
   1 F= -.64852762E+03 E0= -.64838353E+03  d E =-.288188E+00
   1 F= -.64852670E+03 E0= -.64838299E+03  d E =-.287415E+00
   1 F= -.64853162E+03 E0= -.64838761E+03  d E =-.288032E+00
   1 F= -.64853229E+03 E0= -.64838910E+03  d E =-.286386E+00
```

| Group | A² (meV) | DFT's work (meV) | S (meV²/eV²) | D (meV²) | Mean square (meV²) | Its λ |
| --- | --- | --- | --- | --- | --- | --- |
| 1 | 0.1187 | 6.58 | 1086.095 | 0.046 | 6.641 | 0.0931 |
| 2 | 0.8665 | 24.07 | 2838.259 | 28.725 | 17.354 | 0.0925 |
| 3 | 1.8505 | 36.40 | 6268.919 | 50.215 | 38.329 | 0.1350 |
| 4 | 3.0011 | 49.79 | 4256.140 | 32.839 | 26.023 | 0.0724 |
| 5 | 1.7416 | 40.62 | 2721.537 | 19.773 | 16.640 | 0.0949 |

Pattern 2. VASP's last line for each group, forward and then reversed:

```
   1 F= -.64854269E+03 E0= -.64839934E+03  d E =-.286688E+00
   1 F= -.64854313E+03 E0= -.64839904E+03  d E =-.288191E+00
   1 F= -.64853449E+03 E0= -.64839067E+03  d E =-.287630E+00
   1 F= -.64853372E+03 E0= -.64839028E+03  d E =-.286879E+00
   1 F= -.64853757E+03 E0= -.64839402E+03  d E =-.287100E+00
   1 F= -.64853432E+03 E0= -.64839066E+03  d E =-.287313E+00
   1 F= -.64854063E+03 E0= -.64839648E+03  d E =-.288303E+00
   1 F= -.64853778E+03 E0= -.64839442E+03  d E =-.286717E+00
   1 F= -.64852419E+03 E0= -.64838164E+03  d E =-.285093E+00
   1 F= -.64852426E+03 E0= -.64837940E+03  d E =-.289721E+00
```

| Group | A² (meV) | DFT's work (meV) | S (meV²/eV²) | D (meV²) | Mean square (meV²) | Its λ |
| --- | --- | --- | --- | --- | --- | --- |
| 1 | 0.3516 | 18.46 | 2990.296 | 3.559 | 18.283 | 0.0865 |
| 2 | 1.5923 | 35.39 | 4047.023 | 8.320 | 24.744 | 0.0718 |
| 3 | 1.4546 | 32.11 | 3639.652 | 18.119 | 22.253 | 0.0997 |
| 4 | 1.5400 | 26.12 | 2076.429 | 28.062 | 12.696 | 0.0688 |
| 5 | 2.5419 | 55.60 | 3513.385 | 21.617 | 21.481 | 0.0840 |

Pattern 3. VASP's last line for each group, forward and then reversed:

```
   1 F= -.64854514E+03 E0= -.64840181E+03  d E =-.286645E+00
   1 F= -.64854562E+03 E0= -.64840163E+03  d E =-.287971E+00
   1 F= -.64853717E+03 E0= -.64839257E+03  d E =-.289199E+00
   1 F= -.64853689E+03 E0= -.64839420E+03  d E =-.285382E+00
   1 F= -.64852974E+03 E0= -.64838604E+03  d E =-.287385E+00
   1 F= -.64853350E+03 E0= -.64838994E+03  d E =-.287129E+00
   1 F= -.64852956E+03 E0= -.64838625E+03  d E =-.286607E+00
   1 F= -.64853187E+03 E0= -.64838772E+03  d E =-.288314E+00
   1 F= -.64850935E+03 E0= -.64836578E+03  d E =-.287137E+00
   1 F= -.64850845E+03 E0= -.64836447E+03  d E =-.287978E+00
```

| Group | A² (meV) | DFT's work (meV) | S (meV²/eV²) | D (meV²) | Mean square (meV²) | Its λ |
| --- | --- | --- | --- | --- | --- | --- |
| 1 | 0.2675 | 13.74 | 2205.942 | 2.901 | 13.487 | 0.0839 |
| 2 | 1.2726 | 30.19 | 3550.520 | 20.956 | 21.708 | 0.0788 |
| 3 | 1.8401 | 40.74 | 5291.205 | 20.637 | 32.351 | 0.1146 |
| 4 | 2.6144 | 42.74 | 3796.770 | 35.578 | 23.214 | 0.0741 |
| 5 | 3.6767 | 85.96 | 5555.235 | 23.641 | 33.965 | 0.0918 |

Here N = 1 × 12.6186 = 12.6186 per eV, which is kept at every width. Averaged over the patterns:

| Group | r | Frequency times √r (THz) | λ at 0.05 eV | λ at 0.1 eV | λ at 0.15 eV | λ at 0.2 eV | λ at 0.3 eV |
| --- | --- | --- | --- | --- | --- | --- | --- |
| 1 | 7.585 | 1.72 | 0.0883 | 0.0904 | 0.0878 | 0.0838 | 0.0779 |
| 2 | 2.731 | 2.18 | 0.0673 | 0.0784 | 0.0811 | 0.0819 | 0.0812 |
| 3 | 1.936 | 2.65 | 0.1028 | 0.1156 | 0.1164 | 0.1158 | 0.1152 |
| 4 | 1.512 | 3.61 | 0.0797 | 0.0672 | 0.0717 | 0.0757 | 0.0808 |
| 5 | 1.270 | 5.00 | 0.0842 | 0.0859 | 0.0902 | 0.0924 | 0.0990 |
| Sum |  |  | 0.4222 | 0.4375 | 0.4473 | 0.4498 | 0.4540 |

### The coupling and the temperature

| Gaussians' width (eV) | States per eV and atom at the Fermi level | λ in 48 atoms, at a fixed density of states | λ in 24 atoms, at a fixed density of states |
| --- | --- | --- | --- |
| 0.05 | 1.0516 | 0.371 | 0.422 |
| 0.1 | 1.0398 | 0.371 | 0.438 |
| 0.15 | 1.0506 | 0.371 | 0.447 |
| 0.2 | 1.0856 | 0.375 | 0.450 |
| 0.3 | 1.1582 | 0.387 | 0.454 |

The main supercell's patterns give 0.375, 0.378 and 0.361 at 0.15 eV, and their mean is λ = 0.371. Each group's standard deviation over the patterns, as a share of its mean and pooled over the supercells, is 0.06, 0.10, 0.11, 0.04 and 0.07. Times its part of λ and over √3, these give 0.0018, 0.0055, 0.0063, 0.0017 and 0.0024, which in quadrature are the sampling error. The other errors are the difference from the smaller supercell, the average's largest change over the widths at which its mesh keeps half its density of states, and the density of states' error, given above:

| Sampling | Difference from the smaller cell, its sampling included | Gaussians' width in the average | In the density of states | In quadrature |
| --- | --- | --- | --- | --- |
| 0.009 | 0.076 | 0.015 | 0.003 | 0.078 |

At 47.99 K for each THz the groups' frequencies are 77, 103, 124, 180 and 240 K. Weighted by their parts of λ, their logarithmic mean is ω_log = 131 K and their root mean square is ω₂ = 150 K.

Allen and Dynes's formula is Tc = f₁ f₂ (ω_log/1.2) exp[−1.04 (1 + λ)/(λ − μ* (1 + 0.62 λ))], with f₁ = [1 + (λ/(2.46 (1 + 3.8 μ*)))^(3/2)]^(1/3) and f₂ = 1 + (ω₂/ω_log − 1) λ²/(λ² + (1.82 (1 + 6.3 μ*) ω₂/ω_log)²). It is zero where the denominator isn't positive. For μ* = 0.1 the denominator is 0.248, f₁ = 1.012 and f₂ = 1.002. In K, at λ and at the two ends of its bar:

| Coulomb repulsion μ*, a setting | At λ = 0.37 | At λ = 0.29 | At λ = 0.45 |
| --- | --- | --- | --- |
| 0 | 2.4 | 1.1 | 3.9 |
| 0.1 | 0.36 | 0.05 | 1.0 |
| 0.13 | 0.13 | under 0.01 | 0.54 |
| 0.16 | 0.03 | under 0.01 | 0.23 |

The electrons' heat capacity is γT, with γ = (π²k²/3) × 1.0516 per eV and atom × (1 + λ) = 3.399 mJ/K² for a mole of atoms.

The density's relative error, 0.008, moves both factors, and λ's other errors come to 0.078, so γ's bar is 2.479 × √(0.078² + [0.008 × (1 + 2λ)]²) = 0.196 mJ/K². The smaller supercell has ω_log = 135 K.

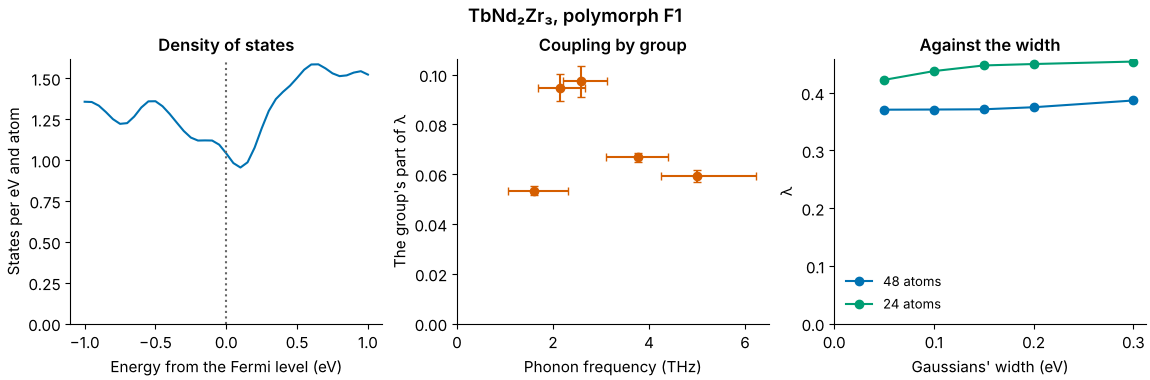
The density of states of both spins, with Gaussians of 0.1 eV (left). Each group of phonons' part of the coupling λ in the main supercell, with its range of frequencies and its sampling error (middle). The whole of λ against the width of the Gaussians that stand for the Fermi surface, at a fixed density of states (right).

### Limits

The main supercell holds 2 of the phonons' wave vectors, and the smaller one Γ alone. In the smaller one, pairs of different states have 100% of the weight, against 100% in the main one, and the states' own shifts stand in for the rest.

The Coulomb repulsion μ* wasn't calculated, so the temperature is given for several settings, and always with the same mean phonon.

Every mode takes its group's mean correction to the stiffness, though the coupling itself softens the modes that couple most. Using the mean therefore tends to underestimate λ, which no bar covers.

The theory is isotropic and harmonic. Spin polarisation, spin fluctuations and spin–orbit coupling are left out, and no bar covers those or the functional's error.

The 4f electrons are held in the core, so their moments' breaking of pairs is left out.

Relaxed in PET-MAD the atoms moved by up to 1.03 Å, so its curvatures were taken at DFT's positions.

Modes that are imaginary or under 0.25 THz in PET-MAD, which need not be so in DFT, are left out: 37 of the supercell's 141.

### Wall time and hardware

Phonons by finite displacements in PET-MAD, supercells of 48 and 24 atoms: 45 s of wall time on 16 virtual x86-64 CPUs (AMD EPYC), loading included
VASP, r²SCAN+rVV10, 24 atoms on 90 wave vectors: 726 s of wall time on 60 virtual x86-64 CPUs
VASP, r²SCAN+rVV10, displaced supercell of 48 atoms on 8 wave vectors: a median of 454 s of wall time each over 30 runs, on 60 virtual x86-64 CPUs
VASP, r²SCAN+rVV10, displaced supercell of 24 atoms on 13 wave vectors: a median of 134 s of wall time each over 30 runs, on 60 virtual x86-64 CPUs
